# Field gradients at the nuclei: Ba5Mg4Br18, polymorph S1

The nominal charges in Ba5Mg4Br18 are Ba +2, Mg +2 and Br -1.

A nucleus with a spin above 1/2 isn't spherical, so its energy depends on its direction in the gradient of the electric field at its site. That gradient is a traceless tensor, zero at a cubic site, and comes mostly from the atom's own p and d electrons close to the nucleus. It is therefore a sensitive mark of how a site is bonded. Its principal values are ordered so that |Vxx| ≤ |Vyy| ≤ |Vzz|, and it is described by Vzz and the asymmetry η = |Vxx − Vyy|/|Vzz|. The sign of Vzz means little where η is near 1.

VASP finds the tensor from the all-electron density that the PAW method rebuilds inside each atom. The structures are held as they were relaxed in r²SCAN+rVV10, and the dispersion term, which hardly touches the density, is left out here. Each run is made in r²SCAN and again in LAK, a meta-GGA of another design, and the difference is the error bar. Each functional has its own zero of total energy, so the two energies can't be compared. The bar shows how far a value hangs on the functional, and leaves out the error of the structure, vibrations and spin–orbit coupling. Like atoms' values are averaged. A gradient under 0.005×10²¹ V/m² is within the numerical noise, and gets no η or coupling.

The coupling C_Q = eQVzz/h sets the levels of H = h C_Q [3Iz² − I(I + 1) + η(Ix² − Iy²)]/(4I(2I − 1)), whose transitions in no magnetic field are the lines of quadrupole resonance. Nuclear constants, which are inputs: ²⁵Mg, spin 5/2, Q = 199 mb; ⁷⁹Br, spin 3/2, Q = 308.7 mb; ¹³⁷Ba, spin 3/2, Q = 236 mb.

Polymorph S1 has the space group P1 and 27 atoms in its cell.

For reference, BaBr2 and MgBr2 are relaxed in the same way and put through the same calculation. They made up the lowest mixture of competing phases at 0 K in the learned potential of the structure search. DFT may favour another mixture, so a sample that split could hold other phases, with other spectra.

## Ba5Mg4Br18, polymorph S1

Within 0.02 Å its space group is P1, and its cell of 27 atoms has these vectors in Å, which fix x, y and z: a₁ = (6.9993, 0.0007, 0.0030); a₂ = (0.0479, 8.1416, 0.0108); a₃ = (2.8292, 3.2971, 15.0625). Each atom's number in VASP's tables for this cell (a supercell has its own), its site and its fractional coordinates are:

```
  1 Mg1   0.05707 0.66636 0.89842
  2 Mg2   0.70679 0.29872 0.55769
  3 Mg3   0.25937 0.22731 0.43936
  4 Mg4   0.40237 0.03483 0.23269
  5 Br1   0.05336 0.46399 0.50625
  6 Br2   0.07304 0.61040 0.06576
  7 Br3   0.60370 0.39000 0.40382
  8 Br4   0.72477 0.82447 0.93078
  9 Br5   0.20750 0.30507 0.27641
 10 Br6   0.61953 0.76026 0.20785
 11 Br7   0.73377 0.20312 0.20868
 12 Br8   0.53691 0.58365 0.59925
 13 Br9   0.39150 0.51158 0.86787
 14 Br10  0.11661 0.83252 0.23994
 15 Br11  0.87266 0.36479 0.92689
 16 Br12  0.04470 0.72194 0.72556
 17 Br13  0.23966 0.97536 0.86584
 18 Br14  0.36839 0.93183 0.40949
 19 Br15  0.73841 0.21657 0.72515
 20 Br16  0.39793 0.13384 0.06136
 21 Br17  0.36261 0.11368 0.60272
 22 Br18  0.88832 0.02935 0.51939
 23 Ba1   0.95127 0.00649 0.06103
 24 Ba2   0.52431 0.50066 0.08329
 25 Ba3   0.60057 0.83677 0.73094
 26 Ba4   0.17250 0.34007 0.73864
 27 Ba5   0.77878 0.76563 0.39882
```

| Site | Atoms in the cell | Neighbours (within 1.2 times either atom's nearest, as they are or scaled by covalent radii, with no atom but hydrogen between; a cation among anions lists only those) |
| --- | --- | --- |
| Mg1 | 1 | 6 Br at 2.59–2.73 Å |
| Mg2 | 1 | 6 Br at 2.60–2.75 Å |
| Mg3 | 1 | 6 Br at 2.59–2.99 Å |
| Mg4 | 1 | 6 Br at 2.57–2.75 Å |
| Br1 | 1 | 2 Mg at 2.68–2.69 Å; 1 Ba at 3.45 Å; 1 Ba at 3.81 Å |
| Br2 | 1 | 1 Mg at 2.59 Å; 2 Ba at 3.32 Å; 1 Ba at 3.90 Å |
| Br3 | 1 | 2 Mg at 2.60–2.67 Å; 1 Ba at 3.28 Å |
| Br4 | 1 | 1 Mg at 2.67 Å; 3 Ba at 3.28–3.38 Å |
| Br5 | 1 | 2 Mg at 2.59–2.73 Å; 1 Ba at 3.49 Å |
| Br6 | 1 | 1 Mg at 2.75 Å; 3 Ba at 3.30–3.39 Å |
| Br7 | 1 | 1 Mg at 2.63 Å; 2 Ba at 3.24–3.30 Å |
| Br8 | 1 | 1 Mg at 2.75 Å; 3 Ba at 3.30–3.38 Å |
| Br9 | 1 | 1 Mg at 2.67 Å; 2 Ba at 3.20–3.28 Å; 1 Ba at 3.64 Å |
| Br10 | 1 | 1 Mg at 2.57 Å; 2 Ba at 3.07–3.27 Å |
| Br11 | 1 | 1 Mg at 2.69 Å; 3 Ba at 3.32–3.48 Å |
| Br12 | 1 | 1 Mg at 2.67 Å; 2 Ba at 3.20–3.23 Å |
| Br13 | 1 | 1 Mg at 2.73 Å; 3 Ba at 3.29–3.40 Å |
| Br14 | 1 | 2 Mg at 2.63–2.69 Å; 1 Ba at 3.16 Å |
| Br15 | 1 | 1 Mg at 2.62 Å; 2 Ba at 3.22–3.26 Å |
| Br16 | 1 | 1 Mg at 2.64 Å; 2 Ba at 3.22–3.30 Å |
| Br17 | 1 | 2 Mg at 2.75–2.76 Å; 2 Ba at 3.21–3.34 Å |
| Br18 | 1 | 2 Mg at 2.65–2.99 Å; 2 Ba at 3.32–3.59 Å |
| Ba1 | 1 | 8 Br at 3.24–3.40 Å |
| Ba2 | 1 | 9 Br at 3.22–3.90 Å |
| Ba3 | 1 | 8 Br at 3.20–3.59 Å |
| Ba4 | 1 | 7 Br at 3.20–3.38 Å; 1 Br at 3.81 Å |
| Ba5 | 1 | 7 Br at 3.07–3.45 Å |

The main run is in r²SCAN, on a 4×3×2 mesh of k-points. Its settings, its last cycles and its gradients are:

```
ENCUT = 600
LASPH = True
EDIFF = 5.4e-06
ISMEAR = 0
SIGMA = 0.03
METAGGA = R2SCAN
LEFG = True

       N       E                     dE             d eps       ncg     rms          rms(c)
DAV:  10    -0.508826055189E+03   -0.30561E-04   -0.15513E-04  5496   0.461E-02    0.237E-02
DAV:  11    -0.508826036177E+03    0.19012E-04   -0.23854E-05  4552   0.257E-02    0.106E-02
DAV:  12    -0.508826040735E+03   -0.45572E-05   -0.42951E-05  5120   0.192E-02
   1 F= -.50882604E+03 E0= -.50882604E+03  d E =-.230623E-22

Electric field gradients (V/A^2)
---------------------------------------------------------------------
 ion       V_xx      V_yy      V_zz      V_xy      V_xz      V_yz
---------------------------------------------------------------------
   1       2.321     3.689    -6.011     3.482    -1.800    -0.756
   2       3.216     4.333    -7.549     0.962    -5.596     0.425
   3       6.186    -2.329    -3.857     4.080    -3.663    -2.978
   4      -2.006     1.692     0.315    -8.531     0.623     1.153
   5      41.175    11.333   -52.508   -39.786   -33.507    18.866
   6      15.925   -46.191    30.266   -20.454    34.218   -18.299
   7      59.430   -45.510   -13.920    92.643    51.535   -32.407
   8      17.032   -20.600     3.567   -29.521     4.097    20.580
   9    -102.140   -12.305   114.446   -45.337    -5.259    27.996
  10     -64.113    47.323    16.790   -19.949    13.066    42.988
  11      39.224   -10.063   -29.161    23.485   -19.614   -42.366
  12     -50.113    70.233   -20.120     1.983   -67.330    26.130
  13      28.663    -9.012   -19.652   -27.174    12.086    18.215
  14      12.344    -1.980   -10.364    64.597    -5.114   -19.840
  15     -66.057    70.068    -4.011     4.374   -66.955   -17.488
  16       2.183   -41.203    39.020   -23.473    34.270     6.951
  17     -58.550    77.339   -18.788     3.925   -64.411   -21.598
  18     -55.041    40.715    14.326   -55.476   -12.236    23.812
  19       5.398   -46.396    40.998    31.504    39.685    -5.761
  20      -0.410   -29.713    30.124    12.380    32.037     8.219
  21      29.485   -41.710    12.225    11.561    48.827   -21.833
  22     -17.755    55.334   -37.579    15.275   -73.612    21.399
  23      27.822    -4.890   -22.933     7.322     6.472     3.726
  24      23.360   -34.617    11.257   -14.126    -9.003    15.162
  25      19.781   -32.252    12.471   -10.185     7.883     5.381
  26      28.531   -45.852    17.321     1.569    16.828   -23.252
  27     -15.439    39.507   -24.068     1.794    52.339   -17.099
```

For an error bar it is repeated in LAK, on a 4×3×2 mesh of k-points. Its settings, its last cycles and its gradients are:

```
ENCUT = 600
LASPH = True
EDIFF = 5.4e-06
ISMEAR = 0
SIGMA = 0.03
METAGGA = LAK
LEFG = True

       N       E                     dE             d eps       ncg     rms          rms(c)
DAV:  12     0.376081328247E+03    0.70975E-05   -0.25403E-05  4584   0.256E-02    0.128E-02
DAV:  13     0.376081335868E+03    0.76203E-05   -0.49516E-05  4984   0.212E-02    0.740E-03
DAV:  14     0.376081332661E+03   -0.32070E-05   -0.67161E-06  3272   0.147E-02
   1 F= 0.37608133E+03 E0= 0.37608133E+03  d E =-.170859E-25

Electric field gradients (V/A^2)
---------------------------------------------------------------------
 ion       V_xx      V_yy      V_zz      V_xy      V_xz      V_yz
---------------------------------------------------------------------
   1       2.244     3.897    -6.141     3.557    -1.925    -0.701
   2       3.313     4.536    -7.849     0.976    -5.815     0.352
   3       6.415    -2.458    -3.957     4.303    -3.863    -3.005
   4      -2.230     1.811     0.419    -8.869     0.585     1.170
   5      37.459    10.940   -48.398   -36.550   -34.033    19.986
   6      13.679   -46.133    32.454   -15.772    32.581   -19.339
   7      60.735   -47.157   -13.578    85.748    50.355   -32.308
   8      17.168   -18.102     0.934   -31.418    -0.258    20.118
   9    -100.364   -10.073   110.437   -42.571    -4.584    28.443
  10     -62.367    46.809    15.558   -20.791    12.879    38.950
  11      39.999   -10.992   -29.007    25.859   -21.033   -43.585
  12     -43.217    67.159   -23.942     0.852   -60.455    24.898
  13      28.551    -6.979   -21.572   -29.548     8.305    18.552
  14       7.641     5.992   -13.632    62.321    -4.200   -19.580
  15     -62.708    68.616    -5.908     5.880   -60.414   -17.049
  16      -0.436   -40.844    41.279   -17.963    33.469     8.246
  17     -54.414    75.008   -20.593     5.927   -57.915   -20.929
  18     -55.645    41.677    13.968   -49.519   -12.166    21.570
  19       3.115   -46.349    43.233    25.893    37.110    -5.881
  20      -1.742   -30.022    31.763     6.193    30.989     8.772
  21      30.244   -39.062     8.818    12.902    44.912   -21.641
  22     -19.322    53.697   -34.375    11.319   -67.228    19.414
  23      30.782    -5.066   -25.716     7.666     6.759     4.392
  24      25.973   -38.454    12.480   -15.423    -9.740    16.069
  25      22.007   -35.296    13.288   -10.319     7.791     5.446
  26      31.285   -50.465    19.180     1.436    19.029   -25.736
  27     -17.099    43.272   -26.174     2.020    56.588   -19.440
```

At Br3, atom 7 of the table, the tensor's principal values are 6.20, 120.02 and -126.22 V/Å². As 1 V/Å² is 10²⁰ V/m², Vzz = -12.622×10²¹ V/m², and η = |0.620 − (12.002)|/12.622 = 0.90. Its coupling is C_Q = eQVzz/h = 0.02418 × (308.7) × (-12.622) = -94.213 MHz.

| Site | Atoms | Vzz (10²¹ V/m²) | η |
| --- | --- | --- | --- |
| Mg1 | 1 | +0.679 ± 0.017 | 0.88 ± 0.01 |
| Mg2 | 1 | -0.997 ± 0.039 | 0.19 ± <0.01 |
| Mg3 | 1 | +0.938 ± 0.041 | 0.32 ± 0.03 |
| Mg4 | 1 | -0.904 ± 0.041 | 0.90 ± 0.01 |
| Br1 | 1 | +7.983 ± 0.426 | 0.60 ± 0.02 |
| Br2 | 1 | +6.469 ± 0.201 | 0.65 ± 0.01 |
| Br3 | 1 | -12.622 ± 0.508 | 0.90 ± <0.01 |
| Br4 | 1 | -4.511 ± 0.170 | 0.54 ± 0.24 |
| Br5 | 1 | +12.136 ± 0.362 | 1.00 ± <0.01 |
| Br6 | 1 | +7.824 ± 0.432 | 0.86 ± 0.06 |
| Br7 | 1 | +6.307 ± 0.340 | 1.00 ± 0.06 |
| Br8 | 1 | -10.594 ± 0.939 | 0.51 ± 0.06 |
| Br9 | 1 | -4.329 ± 0.203 | 0.99 ± 0.09 |
| Br10 | 1 | +7.367 ± 0.124 | 0.69 ± 0.08 |
| Br11 | 1 | -10.901 ± 0.784 | 0.43 ± 0.07 |
| Br12 | 1 | +5.990 ± 0.002 | 0.88 ± 0.13 |
| Br13 | 1 | -10.659 ± 0.840 | 0.59 ± 0.09 |
| Br14 | 1 | -8.046 ± 0.395 | 0.93 ± 0.02 |
| Br15 | 1 | +6.813 ± 0.213 | 0.95 ± 0.08 |
| Br16 | 1 | +5.259 ± 0.095 | 0.31 ± 0.09 |
| Br17 | 1 | +7.069 ± 0.488 | 0.71 ± 0.07 |
| Br18 | 1 | -10.618 ± 0.848 | 0.13 ± 0.06 |
| Ba1 | 1 | +3.034 ± 0.297 | 0.59 ± 0.03 |
| Ba2 | 1 | -4.112 ± 0.413 | 0.65 ± 0.01 |
| Ba3 | 1 | -3.515 ± 0.284 | 0.45 ± 0.01 |
| Ba4 | 1 | -5.406 ± 0.550 | 0.58 ± 0.02 |
| Ba5 | 1 | -7.396 ± 0.645 | 0.30 ± 0.02 |

| Site | Nucleus | C_Q (MHz) | Lines with no applied or hyperfine field (MHz) |
| --- | --- | --- | --- |
| Mg1 | ²⁵Mg | +3.27 ± 0.08 | 0.80, 0.88 |
| Mg2 | ²⁵Mg | -4.80 ± 0.19 | 0.75, 1.43 |
| Mg3 | ²⁵Mg | +4.51 ± 0.20 | 0.75, 1.33 |
| Mg4 | ²⁵Mg | -4.35 ± 0.20 | 1.08, 1.17 |
| Br1 | ⁷⁹Br | +59.6 ± 3.2 | 31.5 |
| Br2 | ⁷⁹Br | +48.3 ± 1.5 | 25.8 |
| Br3 | ⁷⁹Br | -94.2 ± 3.8 | 53.1 |
| Br4 | ⁷⁹Br | -33.7 ± 1.3 | 17.6 |
| Br5 | ⁷⁹Br | +90.6 ± 2.7 | 52.3 |
| Br6 | ⁷⁹Br | +58.4 ± 3.2 | 32.6 |
| Br7 | ⁷⁹Br | +47.1 ± 2.5 | 27.2 |
| Br8 | ⁷⁹Br | -79.1 ± 7.0 | 41.2 |
| Br9 | ⁷⁹Br | -32.3 ± 1.5 | 18.6 |
| Br10 | ⁷⁹Br | +55.0 ± 0.9 | 29.6 |
| Br11 | ⁷⁹Br | -81.4 ± 5.9 | 41.9 |
| Br12 | ⁷⁹Br | +44.7 ± <0.1 | 25.1 |
| Br13 | ⁷⁹Br | -79.6 ± 6.3 | 42.0 |
| Br14 | ⁷⁹Br | -60.1 ± 3.0 | 34.0 |
| Br15 | ⁷⁹Br | +50.9 ± 1.6 | 29.0 |
| Br16 | ⁷⁹Br | +39.3 ± 0.7 | 19.9 |
| Br17 | ⁷⁹Br | +52.8 ± 3.6 | 28.5 |
| Br18 | ⁷⁹Br | -79.3 ± 6.3 | 39.7 |
| Ba1 | ¹³⁷Ba | +17.31 ± 1.70 | 9.15 |
| Ba2 | ¹³⁷Ba | -23.46 ± 2.36 | 12.53 |
| Ba3 | ¹³⁷Ba | -20.06 ± 1.62 | 10.36 |
| Ba4 | ¹³⁷Ba | -30.8 ± 3.1 | 16.3 |
| Ba5 | ¹³⁷Ba | -42.2 ± 3.7 | 21.4 |

## BaBr2, a competing phase

Within 0.02 Å its space group is Pnma, and its cell of 12 atoms has these vectors in Å, which fix x, y and z: a₁ = (0.0000, -4.9364, 0.0000); a₂ = (-8.2427, 0.0000, 0.0000); a₃ = (0.0000, 0.0000, -9.9259). Each atom's number in VASP's tables for this cell (a supercell has its own), its site and its fractional coordinates are:

```
  1 Br1   0.75000 0.97099 0.82974
  2 Br1   0.25000 0.02901 0.17026
  3 Br1   0.75000 0.47099 0.67026
  4 Br1   0.25000 0.52901 0.32974
  5 Br2   0.25000 0.64363 0.93104
  6 Br2   0.75000 0.35637 0.06896
  7 Br2   0.25000 0.14363 0.56896
  8 Br2   0.75000 0.85637 0.43104
  9 Ba1   0.75000 0.75140 0.11974
 10 Ba1   0.25000 0.24860 0.88026
 11 Ba1   0.75000 0.25139 0.38026
 12 Ba1   0.25000 0.74860 0.61974
```

| Site | Atoms in the cell | Neighbours (within 1.2 times either atom's nearest, as they are or scaled by covalent radii, with no atom but hydrogen between; a cation among anions lists only those) |
| --- | --- | --- |
| Br1 | 4 | 5 Ba at 3.40–3.71 Å; 6 Br at 3.79–4.07 Å |
| Br2 | 4 | 4 Ba at 3.21–3.29 Å; 8 Br at 3.68–4.07 Å |
| Ba1 | 4 | 9 Br at 3.21–3.71 Å |

The main run is in r²SCAN, on a 5×3×3 mesh of k-points. Its settings, its last cycles and its gradients are:

```
ENCUT = 600
LASPH = True
EDIFF = 2.4e-06
ISMEAR = 0
SIGMA = 0.03
METAGGA = R2SCAN
LEFG = True

       N       E                     dE             d eps       ncg     rms          rms(c)
DAV:   6    -0.247709974041E+03   -0.11829E-04   -0.35102E-04  1912   0.643E-02    0.168E-02
DAV:   7    -0.247709989015E+03   -0.14974E-04   -0.48701E-05  1920   0.386E-02    0.154E-02
DAV:   8    -0.247709989065E+03   -0.50255E-07   -0.38749E-06  1200   0.101E-02
   1 F= -.24770999E+03 E0= -.24770999E+03  d E =-.488788E-13

Electric field gradients (V/A^2)
---------------------------------------------------------------------
 ion       V_xx      V_yy      V_zz      V_xy      V_xz      V_yz
---------------------------------------------------------------------
   1      -1.226    23.554   -22.327    -0.000    27.146     0.000
   2      -1.226    23.554   -22.327    -0.000    27.146    -0.000
   3      -1.226    23.554   -22.327    -0.000   -27.146    -0.000
   4      -1.226    23.554   -22.327    -0.000   -27.146     0.000
   5      -9.038   -25.701    34.738     0.000    29.045    -0.000
   6      -9.038   -25.701    34.738    -0.000    29.045    -0.000
   7      -9.038   -25.701    34.738     0.000   -29.045    -0.000
   8      -9.038   -25.701    34.738    -0.000   -29.045    -0.000
   9      19.163     4.541   -23.704     0.000   -40.232    -0.000
  10      19.163     4.541   -23.704    -0.000   -40.232     0.000
  11      19.163     4.541   -23.704     0.000    40.232     0.000
  12      19.163     4.541   -23.704    -0.000    40.232     0.000
```

For an error bar it is repeated in LAK, on a 5×3×3 mesh of k-points. Its settings, its last cycles and its gradients are:

```
ENCUT = 600
LASPH = True
EDIFF = 2.4e-06
ISMEAR = 0
SIGMA = 0.03
METAGGA = LAK
LEFG = True

       N       E                     dE             d eps       ncg     rms          rms(c)
DAV:   8     0.252319249028E+03    0.29227E-04   -0.72028E-05  2080   0.413E-02    0.152E-02
DAV:   9     0.252319254586E+03    0.55579E-05   -0.14800E-05  1600   0.150E-02    0.716E-03
DAV:  10     0.252319256538E+03    0.19523E-05   -0.10238E-06  1152   0.127E-02
   1 F= 0.25231926E+03 E0= 0.25231926E+03  d E =-.387631E-23

Electric field gradients (V/A^2)
---------------------------------------------------------------------
 ion       V_xx      V_yy      V_zz      V_xy      V_xz      V_yz
---------------------------------------------------------------------
   1      -2.252    22.311   -20.059    -0.000    26.904     0.000
   2      -2.252    22.311   -20.059    -0.000    26.904    -0.000
   3      -2.252    22.311   -20.059    -0.000   -26.904     0.000
   4      -2.252    22.311   -20.059    -0.000   -26.904     0.000
   5      -8.285   -24.306    32.592     0.000    27.760    -0.000
   6      -8.285   -24.306    32.592    -0.000    27.760     0.000
   7      -8.285   -24.306    32.592     0.000   -27.760     0.000
   8      -8.285   -24.306    32.592     0.000   -27.760     0.000
   9      20.924     5.355   -26.279     0.000   -45.121    -0.000
  10      20.924     5.355   -26.279    -0.000   -45.121     0.000
  11      20.924     5.355   -26.279     0.000    45.121     0.000
  12      20.924     5.355   -26.279    -0.000    45.121     0.000
```

At Br2, atom 5 of the table, the tensor's principal values are -23.52, -25.70 and 49.22 V/Å². As 1 V/Å² is 10²⁰ V/m², Vzz = 4.922×10²¹ V/m², and η = |-2.352 − (-2.570)|/4.922 = 0.04. Its coupling is C_Q = eQVzz/h = 0.02418 × (308.7) × (4.922) = 36.739 MHz.

| Site | Atoms | Vzz (10²¹ V/m²) | η |
| --- | --- | --- | --- |
| Br1 | 4 | -4.090 ± 0.141 | 0.15 ± 0.02 |
| Br2 | 4 | +4.922 ± 0.259 | 0.04 ± <0.01 |
| Ba1 | 4 | -4.786 ± 0.574 | 0.81 ± 0.01 |

| Site | Nucleus | C_Q (MHz) | Lines with no applied or hyperfine field (MHz) |
| --- | --- | --- | --- |
| Br1 | ⁷⁹Br | -30.5 ± 1.0 | 15.3 |
| Br2 | ⁷⁹Br | +36.7 ± 1.9 | 18.4 |
| Ba1 | ¹³⁷Ba | -27.31 ± 3.28 | 15.07 |

## MgBr2, a competing phase

Within 0.02 Å its space group is R-3m, and its cell of 3 atoms has these vectors in Å, which fix x, y and z: a₁ = (-3.8232, 0.0000, 0.0000); a₂ = (1.9116, -3.3110, 0.0000); a₃ = (1.9116, 1.1037, 6.2911). Each atom's number in VASP's tables for this cell (a supercell has its own), its site and its fractional coordinates are:

```
  1 Mg1   0.00000 0.00000 0.00000
  2 Br1   0.49202 0.74601 0.23803
  3 Br1   0.50798 0.25399 0.76196
```

| Site | Atoms in the cell | Neighbours (within 1.2 times either atom's nearest, as they are or scaled by covalent radii, with no atom but hydrogen between; a cation among anions lists only those) |
| --- | --- | --- |
| Mg1 | 1 | 6 Br at 2.67 Å |
| Br1 | 2 | 3 Mg at 2.67 Å |

The main run is in r²SCAN, on a 7×7×4 mesh of k-points. Its settings, its last cycles and its gradients are:

```
ENCUT = 600
LASPH = True
EDIFF = 6e-07
ISMEAR = 0
SIGMA = 0.03
METAGGA = R2SCAN
LEFG = True

       N       E                     dE             d eps       ncg     rms          rms(c)
DAV:   6    -0.500050823325E+02   -0.20573E-04   -0.15981E-05  2847   0.349E-02    0.185E-02
DAV:   7    -0.500050572177E+02    0.25115E-04   -0.19040E-06  2921   0.141E-02    0.425E-03
DAV:   8    -0.500050575811E+02   -0.36332E-06   -0.97018E-08  1615   0.548E-03
   1 F= -.50005058E+02 E0= -.50005058E+02  d E =-.130176E-40

Electric field gradients (V/A^2)
---------------------------------------------------------------------
 ion       V_xx      V_yy      V_zz      V_xy      V_xz      V_yz
---------------------------------------------------------------------
   1      -0.707    -0.687     1.394     0.012    -0.017    -0.014
   2      16.285    16.285   -32.570     0.000    -0.000    -0.000
   3      16.285    16.285   -32.570     0.000    -0.000    -0.000
```

For an error bar it is repeated in LAK, on a 7×7×4 mesh of k-points. Its settings, its last cycles and its gradients are:

```
ENCUT = 600
LASPH = True
EDIFF = 6e-07
ISMEAR = 0
SIGMA = 0.03
METAGGA = LAK
LEFG = True

       N       E                     dE             d eps       ncg     rms          rms(c)
DAV:  10     0.149539122279E+02   -0.31903E-05   -0.71672E-08  1476   0.478E-03    0.167E-03
DAV:  11     0.149539102566E+02   -0.19713E-05   -0.20419E-08  1491   0.257E-03    0.156E-04
DAV:  12     0.149539103958E+02    0.13922E-06   -0.42540E-09  1407   0.148E-03
   1 F= 0.14953910E+02 E0= 0.14953910E+02  d E =-.554084E-34

Electric field gradients (V/A^2)
---------------------------------------------------------------------
 ion       V_xx      V_yy      V_zz      V_xy      V_xz      V_yz
---------------------------------------------------------------------
   1      -0.565    -0.539     1.104     0.015    -0.021    -0.017
   2      16.392    16.392   -32.784     0.000    -0.000    -0.000
   3      16.392    16.392   -32.784     0.000    -0.000    -0.000
```

At Br1, atom 2 of the table, the tensor's principal values are 16.29, 16.29 and -32.57 V/Å². As 1 V/Å² is 10²⁰ V/m², Vzz = -3.257×10²¹ V/m², and η = |1.629 − (1.629)|/3.257 = 0.00. Its coupling is C_Q = eQVzz/h = 0.02418 × (308.7) × (-3.257) = -24.311 MHz.

| Site | Atoms | Vzz (10²¹ V/m²) | η |
| --- | --- | --- | --- |
| Mg1 | 1 | +0.139 ± 0.029 | 0.02 ± 0.01 |
| Br1 | 2 | -3.257 ± 0.021 | 0.00 ± <0.01 |

| Site | Nucleus | C_Q (MHz) | Lines with no applied or hyperfine field (MHz) |
| --- | --- | --- | --- |
| Mg1 | ²⁵Mg | +0.671 ± 0.139 | 0.101, 0.201 |
| Br1 | ⁷⁹Br | -24.31 ± 0.16 | 12.16 |

## Pictures

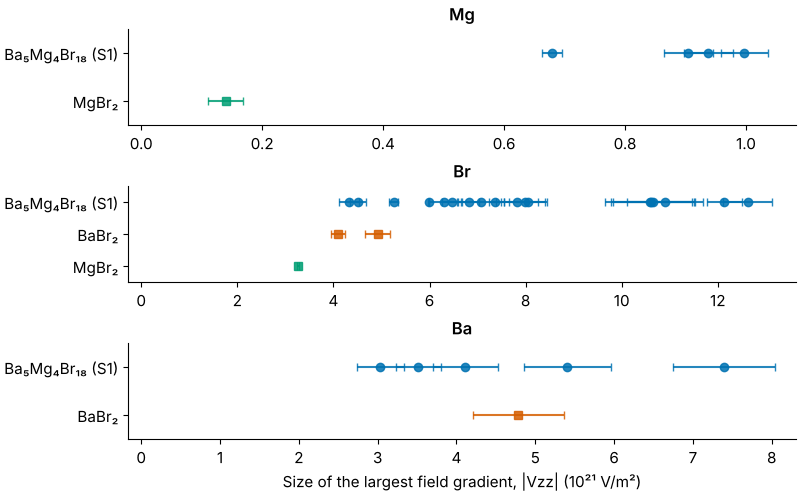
The size of the largest principal field gradient, |Vzz|, at each site of Ba5Mg4Br18 (S1), as circles, and of its competing phases, as squares, in VASP's r²SCAN. A bar is the change to LAK. Each element has its own scale.

## Wall times

Each is the whole time from the start to the converged result. Like runs can differ several times over from one machine to another.

```
VASP, r²SCAN, field gradients, Ba5Mg4Br18 (S1), 27 atoms, 600 eV, 4×3×2 k-points: 13.4 min on 16 virtual CPU cores (AMD EPYC)
VASP, LAK, field gradients, Ba5Mg4Br18 (S1), 27 atoms, 600 eV, 4×3×2 k-points: 14.9 min on 16 virtual CPU cores (Intel(R) Xeon(R) Processor)
VASP, r²SCAN, field gradients, BaBr2, 12 atoms, 600 eV, 5×3×3 k-points: 1.7 min on 16 virtual CPU cores (Intel(R) Xeon(R) Processor @ 2.80GHz)
VASP, LAK, field gradients, BaBr2, 12 atoms, 600 eV, 5×3×3 k-points: 1.2 min on 16 virtual CPU cores (AMD EPYC)
VASP, r²SCAN, field gradients, MgBr2, 3 atoms, 600 eV, 7×7×4 k-points: 0.45 min on 16 virtual CPU cores (AMD EPYC)
VASP, LAK, field gradients, MgBr2, 3 atoms, 600 eV, 7×7×4 k-points: 0.75 min on 16 virtual CPU cores (AMD EPYC)
```

Further known sources of error: the PAW files or their frozen cores.
